# The orderings of Mg5V4SeS12 on framework F2

The nominal charges in Mg5V4SeS12 are Mg +2, V +4, Se -2 and S -2. This lists ways in which its elements can be arranged on one framework, each relaxed, atoms and cell together. These energies come from a learned interatomic potential, not from DFT, and are for static structures at zero pressure.

Framework F2 was taken from state S2. In its cell of 44 atoms, S and Se share sites, which gives 325 arrangements. With the shared sites taken as alike it has space group P1, and 2 symmetry operations map the cell on itself. Symmetry leaves 169 distinct ones, and all were relaxed.

The mean cell, in Å and degrees: a 6.685, b 11.653, c 12.289, α 116.2, β 93.0, γ 90.4
Its other atoms, in fractional coordinates:
Mg 0.666 0.694 0.725
Mg 0.389 0.622 0.396
Mg 0.901 0.414 0.326
Mg 0.375 0.298 0.421
Mg 0.014 0.434 0.617
Mg 0.162 0.193 0.726
Mg 0.888 0.122 0.396
Mg 0.400 0.914 0.327
Mg 0.874 0.797 0.422
Mg 0.512 0.934 0.616
V 0.508 0.039 0.006
V 0.225 0.310 0.010
V 0.186 0.753 0.997
V 0.904 0.032 0.999
V 0.008 0.539 0.006
V 0.727 0.810 0.010
V 0.688 0.253 0.998
V 0.403 0.532 0.999
The shared sites:
1 0.712 0.491 0.097
2 0.224 0.525 0.154
3 0.973 0.256 0.122
4 0.186 0.542 0.849
5 0.699 0.573 0.903
6 0.953 0.810 0.871
7 0.716 0.577 0.287
8 0.683 0.481 0.711
9 0.678 0.731 0.553
10 0.731 0.324 0.439
11 0.468 0.260 0.138
12 0.440 0.812 0.884
13 0.196 0.493 0.468
14 0.213 0.991 0.097
15 0.725 0.025 0.154
16 0.473 0.756 0.122
17 0.687 0.042 0.848
18 0.200 0.073 0.903
19 0.453 0.309 0.870
20 0.216 0.078 0.287
21 0.183 0.980 0.712
22 0.180 0.230 0.553
23 0.230 0.824 0.439
24 0.968 0.759 0.137
25 0.939 0.313 0.885
26 0.695 0.993 0.468

Each line gives the elements on the shared sites in that order, the space group before relaxing if it isn't P1, the number of arrangements that symmetry makes the same as this one, the relaxed volume in Å³/atom, and the energy in meV per atom above the lowest state of Mg5V4SeS12 that the search found. These are the 100 lowest of the 169, in no order.

S S S S S S S S S S S S S S S S S S S S Se S S S Se S, ×2, 19.41, +6.3
S S S S Se S S S S S S S S S S S S S S S Se S S S S S, ×2, 19.52, +5.3
S S S S S S S S S S S S S Se S S S S S S S S S Se S S, ×2, 19.55, +8.7
S S S S S S S S S S S S S S S S S Se S S Se S S S S S, ×2, 19.51, +5.3
S S S S S S Se S S S S Se S S S S S S S S S S S S S S, ×2, 19.52, +10.3
S S S S S S Se S S S S S S S S S S S S Se S S S S S S, ×1, 19.60, +7.8
S Se S S S S Se S S S S S S S S S S S S S S S S S S S, ×2, 19.54, +10.0
S S S S S S S Se S S S S S S S S S S S S S S S S Se S, ×2, 19.41, +6.5
S S S S S S S S S S S S S Se S S S Se S S S S S S S S, ×2, 19.66, +9.6
S S S S Se S S S S S S S S Se S S S S S S S S S S S S, ×2, 19.66, +9.6
S S S S S S S S S S S S S S S S S S S S Se S S Se S S, ×2, 19.39, +4.2
S S S S S S Se S S S Se S S S S S S S S S S S S S S S, ×2, 19.51, +7.9
S S S Se S S Se S S S S S S S S S S S S S S S S S S S, ×2, 19.61, +9.8
S S S S S S Se S S S S S S S Se S S S S S S S S S S S, ×2, 19.55, +10.3
S S S S S Se Se S S S S S S S S S S S S S S S S S S S, ×2, 19.49, +10.4
S S S S S S Se S S S S S Se S S S S S S S S S S S S S, ×2, 19.50, +8.2
S S Se S S S Se S S S S S S S S S S S S S S S S S S S, ×2, 19.49, +10.8
S S S S S S S S Se S S S S S S S S S S S S S S Se S S, ×2, 19.43, +10.7
S S S S S S S S S S S S Se S S S S S S S S S S S S Se, ×1, 19.39, +7.8
S S Se S S S S S S S S S S S S S S Se S S S S S S S S, ×2, 19.49, +11.0
S S S S S Se S S S S S S S S S S S S S S S S S Se S S, ×2, 19.37, +9.8
S S S S S S S S S S S S Se S S S S S S S S S S Se S S, ×2, 19.39, +7.7
S S S S S S S S S S S S S S Se S S S S S S S S Se S S, ×2, 19.41, +9.9
S S S Se S S S S S S S S S S S S S S S S S S S Se S S, ×2, 19.50, +9.3
S S S S S S S S Se S S S S S S S S S S S S S S S S Se, ×2, 19.45, +11.0
S S S S S S S S S S S S Se S S S S S S S S S S S Se S, ×2, 19.42, +9.9
S S Se S S S S S S S S S S S S S S S S S S S S Se S S, ×2, 19.37, +10.3
S S S Se Se S S S S S S S S S S S S S S S S S S S S S, ×2, 19.60, +10.2
S S S Se S S S S S S S S S S S S S Se S S S S S S S S, ×2, 19.61, +10.4
S S S S S S S S S S S S Se S S S S Se S S S S S S S S, ×2, 19.52, +8.7
S S S S Se S S S S S S S Se S S S S S S S S S S S S S, ×2, 19.52, +8.9
S S S S S S Se S Se S S S S S S S S S S S S S S S S S, ×2, 19.56, +11.2
S S S S S S Se S S S S S S S S S Se S S S S S S S S S, ×2, 19.61, +9.9
S S S S Se Se S S S S S S S S S S S S S S S S S S S S, ×2, 19.50, +11.0
S S S S S S S S S S Se S S S S S S S S S S S S S Se S, ×2, 19.41, +10.0
S S S S S S Se Se S S S S S S S S S S S S S S S S S S, ×2, 19.52, +4.8
S S S S S S Se S S S S S S Se S S S S S S S S S S S S, ×2, 19.67, +8.5
S S S S Se S S S S S Se S S S S S S S S S S S S S S S, ×2, 19.48, +8.7
S S S S S S Se S S S S S S S S Se S S S S S S S S S S, ×2, 19.48, +10.6
S S S S S S Se S S S S S S S S S S S S S Se S S S S S, ×2, 19.54, +5.1
S S S S S S S S S S Se S S S S S S S S S S S S Se S S, ×1, 19.35, +7.2
S S S S S S S S S S S S S Se S S S S S S S S S S S Se, ×2, 19.57, +8.8
S S S S S S Se S S S S S S S S S S S Se S S S S S S S, ×2, 19.51, +10.4
S S S S S S S S S S S S Se S S S S S S S Se S S S S S, ×2, 19.43, +4.6
S S Se S S S S Se S S S S S S S S S S S S S S S S S S, ×2, 19.40, +7.3
S S S S S Se S S S S S S S S S S S S S S Se S S S S S, ×2, 19.41, +6.8
S S S Se S S S S S S S S S S S S S S S S Se S S S S S, ×2, 19.50, +6.2
S S S S S S S S S S S S S S Se S S S S S Se S S S S S, ×2, 19.43, +6.7
S S S S S S S S S S S S Se S S S S S Se S S S S S S S, ×2, 19.40, +10.1
S S S S S S S S S S S S Se S S Se S S S S S S S S S S, ×2, 19.39, +10.6
S S S S S S S S S S S S S Se Se S S S S S S S S S S S, ×2, 19.57, +10.7
S S S Se S S S S S S S S S Se S S S S S S S S S S S S, ×2, 19.66, +10.8
S S S S S Se S S S S S S S Se S S S S S S S S S S S S, ×2, 19.57, +10.7
S S S S S S S S S S S S Se Se S S S S S S S S S S S S, ×2, 19.57, +8.7
S S S S S S S S Se S Se S S S S S S S S S S S S S S S, ×2, 19.38, +10.4
S S S S S S S Se S S S S S S Se S S S S S S S S S S S, ×2, 19.43, +6.6
S S S Se S S S Se S S S S S S S S S S S S S S S S S S, ×2, 19.50, +6.3
S S Se S S S S S S S S S S S S S S S S S Se S S S S S, ×2, 19.40, +7.2
S S S S S S S Se S S S S Se S S S S S S S S S S S S S, ×2, 19.44, +5.0
S S S S S Se S Se S S S S S S S S S S S S S S S S S S, ×2, 19.41, +6.8
S S S S S S S S Se S S S S S S S S S S Se S S S S S S, ×2, 19.55, +11.1
S S S Se S S S S S S S S S S S S Se S S S S S S S S S, ×1, 19.61, +11.0
S S S S Se S Se S S S S S S S S S S S S S S S S S S S, ×2, 19.61, +8.8
S S S S S S S S Se S S S Se S S S S S S S S S S S S S, ×2, 19.45, +11.0
S S S S S S Se S S S S S S S S S S Se S S S S S S S S, ×2, 19.59, +8.7
S S S S S S S S S S S S Se S S S Se S S S S S S S S S, ×2, 19.53, +9.9
S S S S S S S S S S S S S S S S S S S S Se S Se S S S, ×2, 19.48, +7.7
S S S S S S S S S S Se S S Se S S S S S S S S S S S S, ×2, 19.53, +8.8
S S S S S S Se S S S S S S S S S S S S S S S S S Se S, ×2, 19.52, +10.1
S S S S S S S S S S S S S Se S S S S S Se S S S S S S, ×2, 19.65, +9.0
S Se S S S S S S S S S S S Se S S S S S S S S S S S S, ×2, 19.58, +11.1
S S S S S S S S S S S Se S Se S S S S S S S S S S S S, ×2, 19.58, +10.6
S S S S S S Se S S S S S S S S S S S S S S S S Se S S, ×2, 19.49, +7.8
S S S S S S S S S S Se S S S S S S S S S Se S S S S S, ×2, 19.39, +4.2
S S S S S S S Se S S S S S S S S S S S S S S Se S S S, ×2, 19.49, +8.2
S S S S Se S S S S S S S S S S S S S S S S S S Se S S, ×2, 19.49, +8.1
S S S S S S S S S S S S S Se S S S S S S Se S S S S S, ×2, 19.57, +5.4
S S S S S S Se S S S S S S S S S S S S S S S S S S Se, ×2, 19.49, +8.1
S S S S S S S S S S S S S Se S S S S Se S S S S S S S, ×2, 19.55, +11.2
S S Se S S S S S S S S S Se S S S S S S S S S S S S S, ×2, 19.38, +10.4
S S S S S S S Se S S S S S S S S S S S S Se S S S S S, ×1, 19.41, +1.0
S S S S S S S S S S S S S S S S S S S S S S S Se Se S, ×2, 19.38, +9.7
S S S Se S S S S S S S S Se S S S S S S S S S S S S S, ×2, 19.53, +10.0
S S S S S S S S S S S S Se S Se S S S S S S S S S S S, ×2, 19.47, +10.4
S S S S S Se S S S S S S Se S S S S S S S S S S S S S, ×2, 19.36, +9.7
S S S S Se S S S S S S S S S S S S Se S S S S S S S S, ×1, 19.64, +9.4
S S S S S S S S S S S S S S S S S Se S S S S S S Se S, ×2, 19.52, +10.6
S S S S Se S S S S S S S S S S S S S S S S S S S Se S, ×2, 19.52, +11.0
S S S S S S S Se S S S S S Se S S S S S S S S S S S S, ×2, 19.58, +5.6
S S S Se S S S S S S Se S S S S S S S S S S S S S S S, ×2, 19.48, +9.5
S S S S S S S S S S Se S S S Se S S S S S S S S S S S, ×2, 19.40, +9.9
S S S S S S S S S S S S S Se S S Se S S S S S S S S S, ×2, 19.66, +10.6
S S S S S S S S S S Se S Se S S S S S S S S S S S S S, ×2, 19.38, +7.7
S S S S S Se S S S S Se S S S S S S S S S S S S S S S, ×2, 19.37, +9.8
Se S S S S S S S S S S S S Se S S S S S S S S S S S S, ×1, 19.73, +9.3
S S S S S S S Se Se S S S S S S S S S S S S S S S S S, ×2, 19.43, +7.5
S Se S S S S S S S S S S Se S S S S S S S S S S S S S, ×2, 19.47, +10.4
S S S S S S S S Se S S S S S S S S S S S Se S S S S S, ×2, 19.41, +6.7
S S S S S S S S S S S Se Se S S S S S S S S S S S S S, ×2, 19.42, +9.7
S S Se S S S S S S S Se S S S S S S S S S S S S S S S, ×2, 19.39, +10.7

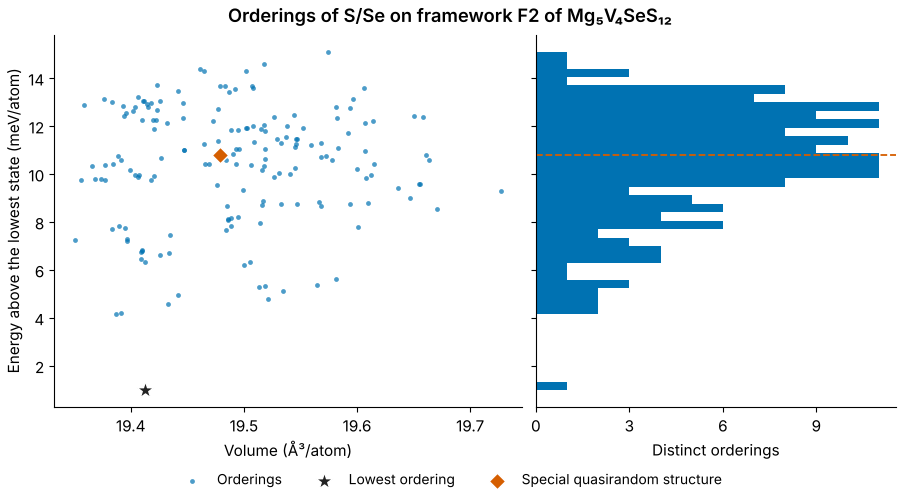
The 169 distinct orderings of S/Se in the 44-atom cell of framework F2 lie from +1.0 to +15.1 meV/atom once relaxed. The special quasirandom structure lies at +10.8. The mean over all arrangements is +10.4.
